# The search for the structures of Mg2SbP3O12

The nominal charges in Mg2SbP3O12 are Mg +2, Sb +5, P +5 and O -2. A search relaxed 38454 starts, in cells of up to 54 atoms, and found 3313 distinct states, numbered from the lowest. These energies come from a learned interatomic potential, not from DFT, and are for static structures at zero pressure. They are in meV per atom above the lowest state. A structure is given by its space group, its conventional cell in Å and degrees, and one atom of each site, with its Wyckoff position and fractional coordinates. Wave vectors and meshes refer to the primitive cell that was calculated, which isn't always the one printed. An atom's neighbours are those within 1.2 times the distance of its nearest, with each distance scaled by the two atoms' covalent radii, and any within the sum of those radii.

## The course of the search

Of the states, 6 lie within 5 meV/atom of the lowest, 29 within 10, 177 within 25, 453 within 50 and 981 within 100. After the first search, 3 more lineages each began from starts of their own, and then all were merged. Before the merger the first search ended at 0.0 meV/atom, and the others at +0.2, 0.0 and 0.0. No start reached the lowest state directly: it came from changing or reordering another. Within 50 meV/atom of it, starts reached 453 states, 205 of them only once and 46 twice. By the Chao1 estimate about 445 more in that range were missed.

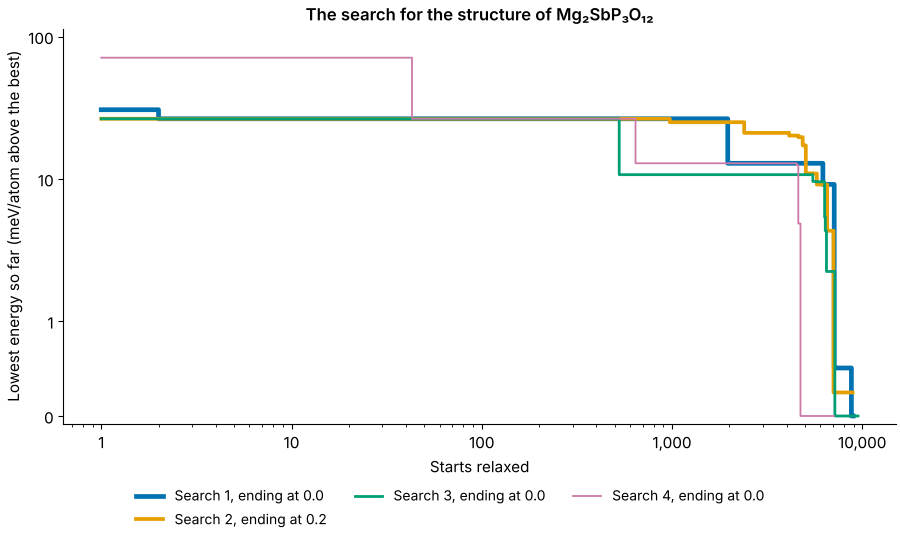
The lowest energy against the number of starts in 4 independent searches, which ended at 0.0, 0.2, 0.0 and 0.0 meV/atom above the lowest state. They were then merged, and 3,960 more starts, not shown, found nothing lower. The energy axis is linear up to 1 meV/atom and logarithmic above.

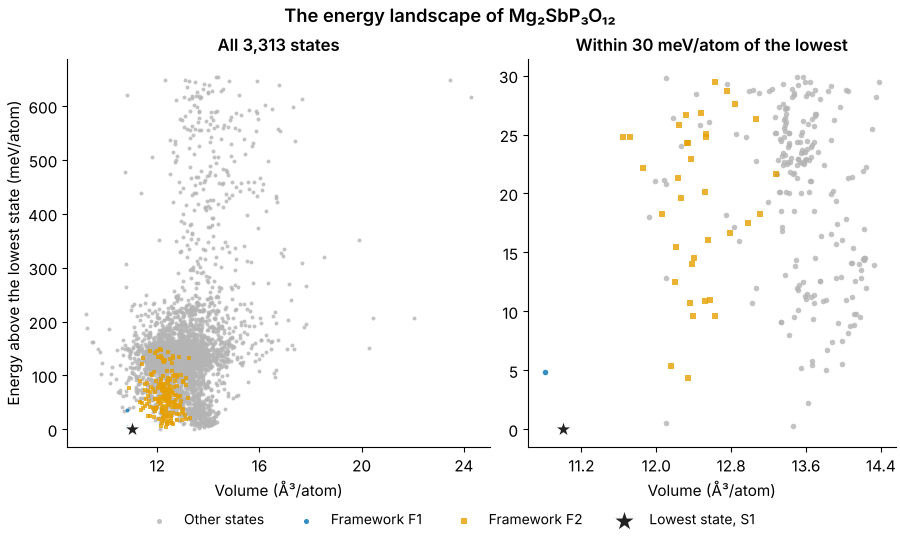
The energy and volume of the 3,313 states that the search relaxed fully, of which 246 lie within 30 meV/atom of the lowest. The lowest, S1, has space group P-1 and 11.01 Å³/atom. Only the lower starts were followed to the end, so high states are under-counted. A framework's colour marks any state that loosely matches its geometry, in a cell of any size.

## The low-lying structures

S1, with 36 atoms in the cell that was calculated:
P-1; a 7.819, b 7.918, c 8.322, α 114.8, β 91.2, γ 118.2
Mg 2i 0.659 0.318 0.344
Mg 1a 0.000 0.000 0.000
Mg 1f 0.500 0.000 0.500
Sb 2i 0.834 0.668 0.170
P 2i 0.923 0.155 0.423
P 2i 0.404 0.505 0.251
P 2i 0.266 0.832 0.088
O 2i 0.129 0.316 0.587
O 2i 0.964 0.988 0.260
O 2i 0.212 0.347 0.074
O 2i 0.364 0.661 0.401
O 2i 0.897 0.290 0.357
O 2i 0.442 0.366 0.303
O 2i 0.763 0.025 0.488
O 2i 0.574 0.635 0.180
O 2i 0.458 0.982 0.242
O 2i 0.289 0.651 0.925
O 2i 0.214 0.946 0.012
O 2i 0.091 0.695 0.151
Mg has 5 or 6 O at 1.92–2.34 Å (uncounted ones from 2.38); Sb has 6 O at 1.93–2.00 Å; P has 4 O at 1.48–1.61 Å.
Volume 11.01 Å³/atom. Energy 0.0 meV/atom.
By those neighbours, the Mg polyhedra share edges with one another and form isolated groups; no two Sb share an anion; no two P share an anion. All the bonds between cations and anions together form a three-dimensional network.

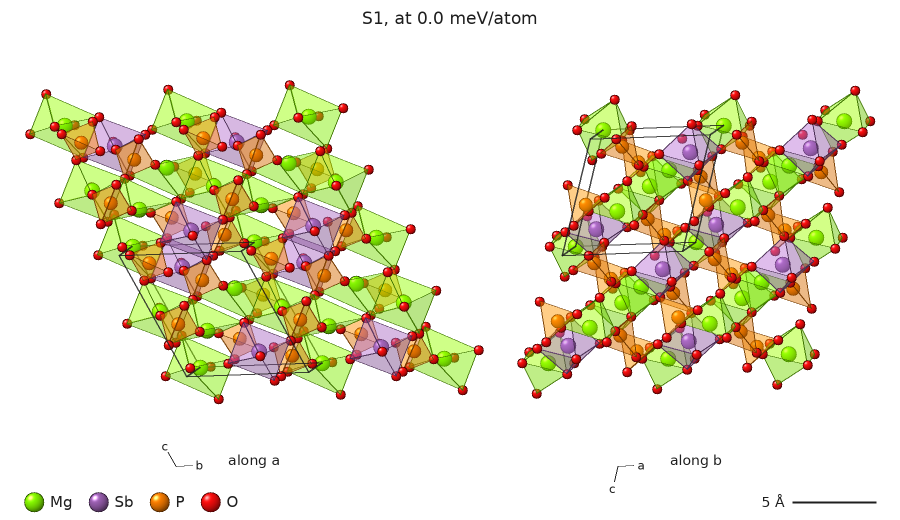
S1, at 0.0 meV/atom, seen along a (left) and along b (right), with its conventional cell outlined. Polyhedra are drawn round Mg, Sb and P.

S2, with 36 atoms in the cell that was calculated:
P1; a 4.892, b 8.337, c 11.969, α 83.0, β 89.9, γ 90.0
Mg 0.621 0.503 0.906
Mg 0.750 0.873 0.905
Mg 0.251 0.967 0.114
Mg 0.119 0.337 0.112
Sb 0.431 0.170 0.500
Sb 0.932 0.668 0.517
P 0.686 0.160 0.064
P 0.926 0.988 0.648
P 0.434 0.849 0.369
P 0.186 0.680 0.956
P 0.435 0.471 0.654
P 0.929 0.368 0.363
O 0.109 0.128 0.595
O 0.425 0.854 0.245
O 0.791 0.316 0.995
O 0.258 0.708 0.426
O 0.913 0.985 0.771
O 0.438 0.195 0.134
O 0.581 0.027 0.996
O 0.636 0.009 0.595
O 0.224 0.333 0.407
O 0.931 0.102 0.135
O 0.318 0.008 0.407
O 0.043 0.830 0.611
O 0.612 0.621 0.612
O 0.934 0.408 0.240
O 0.432 0.738 0.884
O 0.749 0.219 0.403
O 0.448 0.432 0.777
O 0.082 0.813 0.023
O 0.938 0.646 0.885
O 0.138 0.505 0.613
O 0.729 0.827 0.416
O 0.291 0.524 0.024
O 0.814 0.510 0.420
O 0.548 0.328 0.596
Mg has 5 O at 1.92–2.17 Å; Sb has 6 O at 1.93–1.96 Å; P has 4 O at 1.48–1.56 Å.
Volume 13.46 Å³/atom. Energy +0.2 meV/atom.
By those neighbours, the Mg polyhedra share corners and edges with one another and form sheets; no two Sb share an anion; no two P share an anion. All the bonds between cations and anions together form a three-dimensional network.

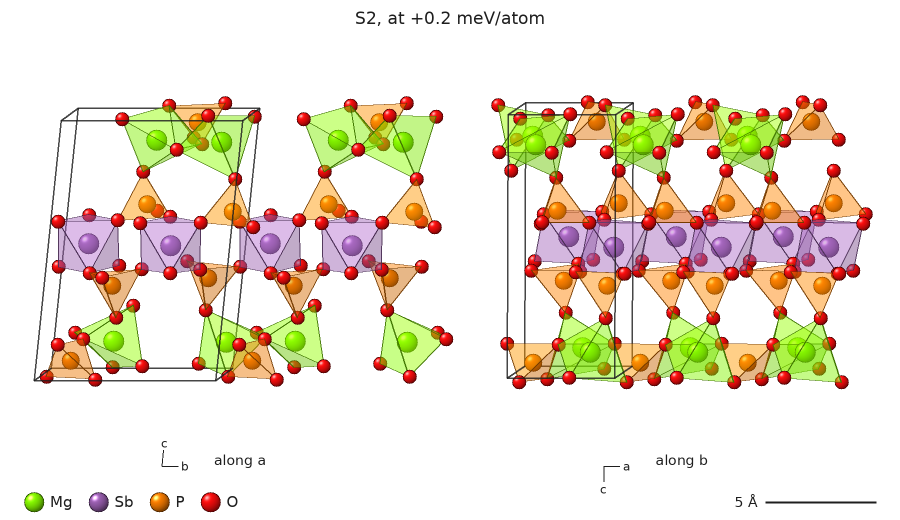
S2, at +0.2 meV/atom, seen along a (left) and along b (right), with its conventional cell outlined. Polyhedra are drawn round Mg, Sb and P.

S3, with 36 atoms in the cell that was calculated:
C2/c; a 9.644, b 16.099, c 6.148, α 90.0, β 114.0, γ 90.0
Mg 8f 0.650 0.574 0.483
Sb 4e 0.000 0.715 0.250
P 4e 0.500 0.844 0.250
P 8f 0.818 0.883 0.008
O 8f 0.857 0.608 0.641
O 8f 0.580 0.608 0.124
O 8f 0.488 0.779 0.433
O 8f 0.652 0.873 0.827
O 8f 0.851 0.806 0.173
O 8f 0.835 0.960 0.162
Mg has 5 O at 1.91–2.19 Å; Sb has 6 O at 1.91–1.97 Å; P has 4 O at 1.49–1.57 Å.
Volume 12.11 Å³/atom. Energy +0.5 meV/atom.
By those neighbours, the Mg polyhedra share corners and edges with one another and form chains; no two Sb share an anion; no two P share an anion. All the bonds between cations and anions together form a three-dimensional network.

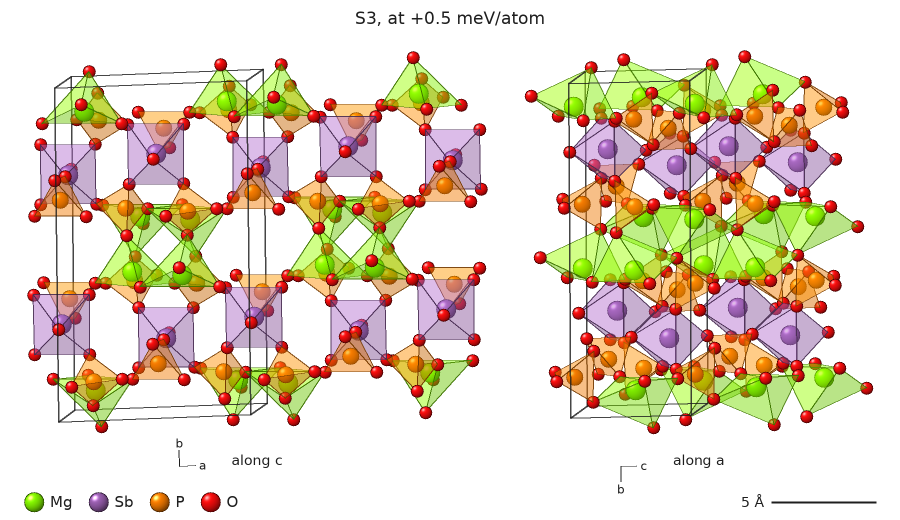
S3, at +0.5 meV/atom, seen along c (left) and along a (right), with its conventional cell outlined. Polyhedra are drawn round Mg, Sb and P.

S4, with 36 atoms in the cell that was calculated:
P1; a 4.894, b 8.378, c 12.520, α 102.9, β 101.2, γ 90.0
Mg 0.027 0.596 0.596
Mg 0.160 0.961 0.596
Mg 0.558 0.028 0.391
Mg 0.426 0.393 0.391
Sb 0.546 0.496 0.994
Sb 0.037 0.995 0.992
P 0.018 0.228 0.443
P 0.609 0.875 0.133
P 0.976 0.611 0.852
P 0.568 0.762 0.544
P 0.115 0.379 0.135
P 0.467 0.117 0.851
O 0.293 0.881 0.085
O 0.229 0.158 0.372
O 0.783 0.107 0.896
O 0.736 0.251 0.373
O 0.768 0.998 0.088
O 0.819 0.491 0.899
O 0.157 0.394 0.510
O 0.920 0.560 0.728
O 0.708 0.704 0.085
O 0.661 0.908 0.256
O 0.881 0.786 0.895
O 0.946 0.106 0.510
O 0.797 0.386 0.091
O 0.640 0.595 0.477
O 0.293 0.610 0.900
O 0.356 0.739 0.614
O 0.267 0.499 0.085
O 0.310 0.993 0.897
O 0.431 0.883 0.476
O 0.399 0.086 0.728
O 0.200 0.203 0.088
O 0.187 0.427 0.258
O 0.380 0.290 0.903
O 0.849 0.831 0.615
Mg has 5 O at 1.92–2.18 Å; Sb has 6 O at 1.93–1.95 Å; P has 4 O at 1.48–1.55 Å.
Volume 13.62 Å³/atom. Energy +2.2 meV/atom.
By those neighbours, the Mg polyhedra share corners and edges with one another and form sheets; no two Sb share an anion; no two P share an anion. All the bonds between cations and anions together form a three-dimensional network.

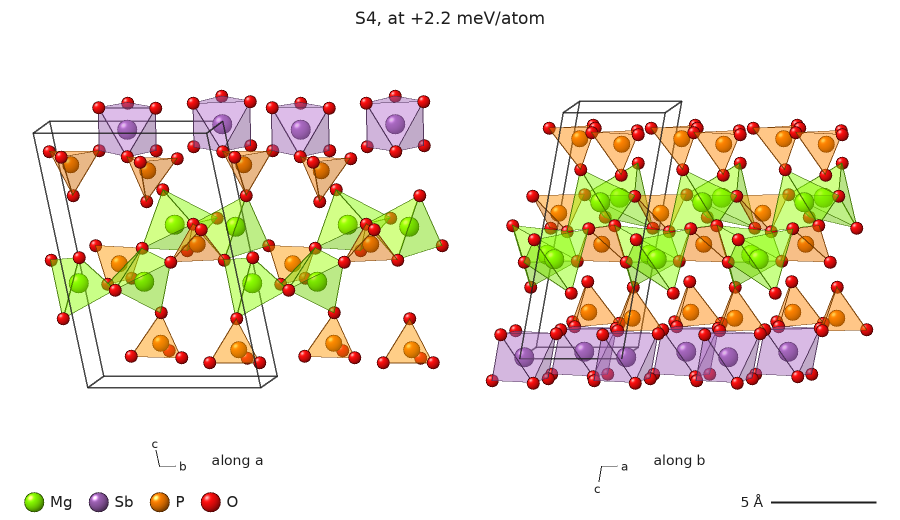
S4, at +2.2 meV/atom, seen along a (left) and along b (right), with its conventional cell outlined. Polyhedra are drawn round Mg, Sb and P.

S5, with 36 atoms in the cell that was calculated:
P1; a 8.048, b 8.174, c 8.608, α 117.0, β 93.8, γ 112.9
Mg 0.589 0.098 0.572
Mg 0.981 0.273 0.655
Mg 0.407 0.570 0.751
Mg 0.514 0.303 0.062
Sb 0.016 0.012 0.006
Sb 0.984 0.656 0.325
P 0.215 0.116 0.398
P 0.774 0.193 0.258
P 0.219 0.469 0.063
P 0.788 0.548 0.919
P 0.289 0.905 0.747
P 0.728 0.784 0.591
O 0.205 0.156 0.238
O 0.238 0.046 0.914
O 0.183 0.644 0.210
O 0.482 0.070 0.775
O 0.608 0.550 0.874
O 0.767 0.643 0.416
O 0.806 0.375 0.765
O 0.774 0.167 0.421
O 0.209 0.477 0.891
O 0.198 0.289 0.557
O 0.043 0.258 0.007
O 0.389 0.104 0.442
O 0.534 0.662 0.590
O 0.971 0.752 0.989
O 0.029 0.914 0.339
O 0.788 0.505 0.083
O 0.155 0.839 0.570
O 0.950 0.408 0.324
O 0.271 0.723 0.757
O 0.399 0.486 0.142
O 0.599 0.181 0.174
O 0.769 0.987 0.602
O 0.810 0.019 0.109
O 0.874 0.831 0.752
Mg has 5 O at 1.92–2.25 Å; Sb has 6 O at 1.92–2.01 Å; P has 4 O at 1.48–1.60 Å.
Volume 12.34 Å³/atom. Energy +4.3 meV/atom.
By those neighbours, the Mg polyhedra share corners, edges and faces with one another and form isolated groups; no two Sb share an anion; no two P share an anion. All the bonds between cations and anions together form a three-dimensional network.

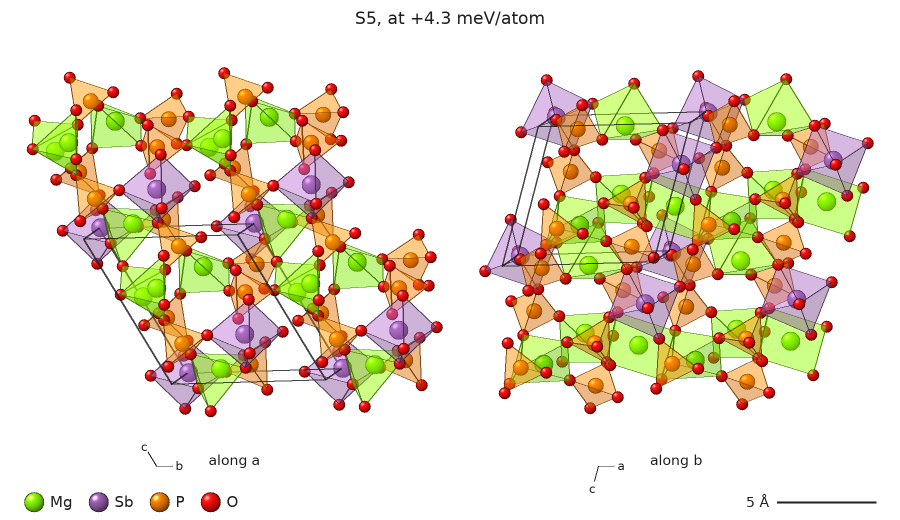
S5, at +4.3 meV/atom, seen along a (left) and along b (right), with its conventional cell outlined. Polyhedra are drawn round Mg, Sb and P.

S6, with 36 atoms in the cell that was calculated:
C2/c; a 13.735, b 7.808, c 8.254, α 90.0, β 118.5, γ 90.0
Mg 8f 0.577 0.746 0.670
Sb 4d 0.750 0.250 0.000
P 4e 0.000 0.900 0.750
P 8f 0.661 0.901 0.087
O 8f 0.913 0.775 0.592
O 8f 0.564 0.496 0.677
O 8f 0.753 0.710 0.741
O 8f 0.908 0.281 0.569
O 8f 0.736 0.006 0.028
O 8f 0.600 0.010 0.154
Mg has 6 O at 1.95–2.24 Å; Sb has 6 O at 1.94–2.00 Å; P has 4 O at 1.48–1.61 Å.
Volume 10.81 Å³/atom. Energy +4.8 meV/atom.
By those neighbours, the Mg polyhedra share edges with one another and form isolated groups; no two Sb share an anion; no two P share an anion. All the bonds between cations and anions together form a three-dimensional network.

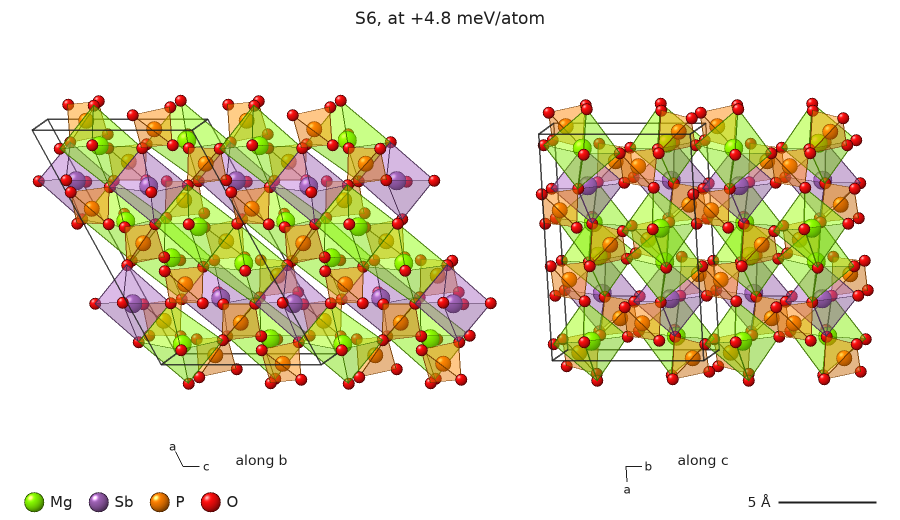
S6, at +4.8 meV/atom, seen along b (left) and along c (right), with its conventional cell outlined. Polyhedra are drawn round Mg, Sb and P.

S7, with 36 atoms in the cell that was calculated:
P21; a 8.325, b 5.059, c 11.832, α 90.0, β 93.6, γ 90.0
Mg 2a 0.420 0.572 0.400
Mg 2a 0.057 0.668 0.368
Sb 2a 0.748 0.433 0.997
P 2a 0.758 0.644 0.545
P 2a 0.906 0.946 0.130
P 2a 0.412 0.420 0.136
O 2a 0.528 0.411 0.041
O 2a 0.024 0.383 0.756
O 2a 0.594 0.743 0.494
O 2a 0.227 0.247 0.910
O 2a 0.738 0.370 0.599
O 2a 0.884 0.616 0.460
O 2a 0.821 0.219 0.128
O 2a 0.675 0.648 0.866
O 2a 0.804 0.858 0.633
O 2a 0.721 0.125 0.900
O 2a 0.029 0.958 0.039
O 2a 0.511 0.979 0.750
Mg has 4 or 5 O at 1.88–2.17 Å; Sb has 6 O at 1.93–1.96 Å; P has 4 O at 1.47–1.56 Å.
Volume 13.81 Å³/atom. Energy +5.0 meV/atom.
By those neighbours, the Mg polyhedra share corners and edges with one another and form chains; no two Sb share an anion; no two P share an anion. All the bonds between cations and anions together form a three-dimensional network.

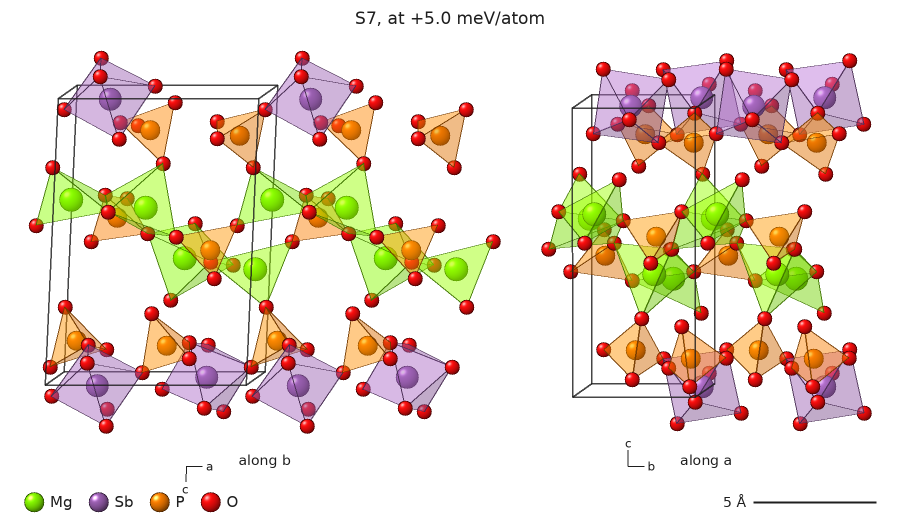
S7, at +5.0 meV/atom, seen along b (left) and along a (right), with its conventional cell outlined. Polyhedra are drawn round Mg, Sb and P.

S8, with 36 atoms in the cell that was calculated:
P21; a 8.327, b 5.053, c 11.607, α 90.0, β 93.2, γ 90.0
Mg 2a 0.423 0.612 0.396
Mg 2a 0.062 0.738 0.391
Sb 2a 0.748 0.436 0.995
P 2a 0.756 0.677 0.553
P 2a 0.902 0.950 0.136
P 2a 0.413 0.423 0.137
O 2a 0.527 0.414 0.038
O 2a 0.038 0.395 0.745
O 2a 0.603 0.777 0.486
O 2a 0.226 0.247 0.908
O 2a 0.717 0.427 0.621
O 2a 0.897 0.585 0.484
O 2a 0.817 0.223 0.129
O 2a 0.675 0.652 0.864
O 2a 0.803 0.918 0.628
O 2a 0.720 0.129 0.896
O 2a 0.031 0.957 0.046
O 2a 0.505 0.979 0.749
Mg has 5 O at 1.91–2.29 Å; Sb has 6 O at 1.93–1.95 Å; P has 4 O at 1.47–1.55 Å.
Volume 13.55 Å³/atom. Energy +5.2 meV/atom.
By those neighbours, the Mg polyhedra share corners and edges with one another and form sheets; no two Sb share an anion; no two P share an anion. All the bonds between cations and anions together form a three-dimensional network.

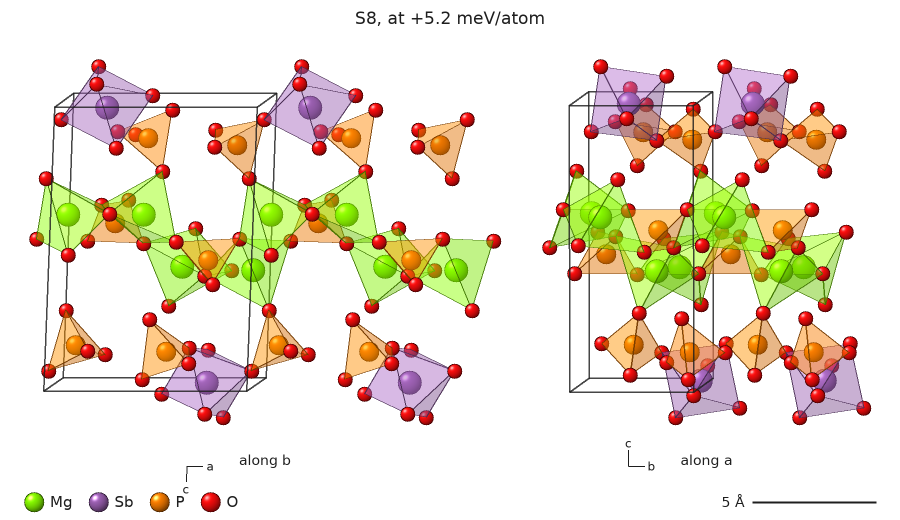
S8, at +5.2 meV/atom, seen along b (left) and along a (right), with its conventional cell outlined. Polyhedra are drawn round Mg, Sb and P.

S9, with 36 atoms in the cell that was calculated:
P1; a 8.079, b 8.168, c 8.598, α 117.1, β 93.5, γ 114.4
Mg 0.410 0.918 0.436
Mg 0.987 0.620 0.334
Mg 0.589 0.424 0.239
Mg 0.515 0.671 0.808
Sb 0.982 0.994 0.000
Sb 0.024 0.347 0.680
P 0.221 0.460 0.078
P 0.783 0.878 0.594
P 0.289 0.238 0.419
P 0.777 0.521 0.930
P 0.224 0.816 0.745
P 0.727 0.116 0.266
O 0.219 0.501 0.916
O 0.202 0.632 0.234
O 0.030 0.253 0.013
O 0.395 0.450 0.123
O 0.607 0.884 0.546
O 0.973 0.086 0.665
O 0.804 0.706 0.441
O 0.755 0.963 0.084
O 0.182 0.988 0.887
O 0.254 0.392 0.594
O 0.253 0.047 0.423
O 0.484 0.380 0.427
O 0.597 0.497 0.842
O 0.951 0.744 0.997
O 0.817 0.351 0.784
O 0.777 0.499 0.095
O 0.217 0.823 0.573
O 0.780 0.837 0.760
O 0.050 0.596 0.685
O 0.407 0.849 0.836
O 0.531 0.993 0.264
O 0.778 0.321 0.274
O 0.142 0.180 0.251
O 0.874 0.161 0.425
Mg has 4 or 5 O at 1.92–2.19 Å; Sb has 6 O at 1.92–2.00 Å; P has 4 O at 1.48–1.60 Å.
Volume 12.15 Å³/atom. Energy +5.4 meV/atom.
By those neighbours, the Mg polyhedra share edges and faces with one another and form isolated groups; no two Sb share an anion; no two P share an anion. All the bonds between cations and anions together form a three-dimensional network.

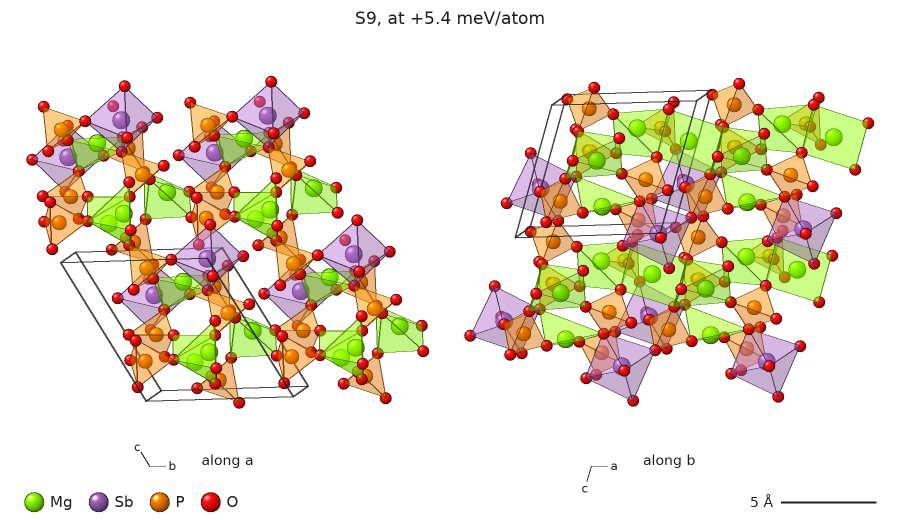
S9, at +5.4 meV/atom, seen along a (left) and along b (right), with its conventional cell outlined. Polyhedra are drawn round Mg, Sb and P.

S10, with 36 atoms in the cell that was calculated:
P1; a 4.909, b 8.475, c 11.908, α 96.9, β 91.3, γ 90.1
Mg 0.372 0.496 0.908
Mg 0.244 0.133 0.908
Mg 0.757 0.030 0.116
Mg 0.882 0.665 0.111
Sb 0.567 0.828 0.503
Sb 0.062 0.331 0.516
P 0.316 0.840 0.062
P 0.073 0.011 0.647
P 0.531 0.144 0.370
P 0.809 0.322 0.959
P 0.600 0.530 0.654
P 0.056 0.633 0.368
O 0.692 0.683 0.607
O 0.621 0.141 0.253
O 0.208 0.686 0.994
O 0.746 0.209 0.460
O 0.085 0.023 0.771
O 0.568 0.807 0.132
O 0.413 0.974 0.995
O 0.776 0.987 0.601
O 0.356 0.666 0.408
O 0.075 0.895 0.135
O 0.882 0.782 0.408
O 0.186 0.163 0.602
O 0.374 0.457 0.573
O 0.039 0.592 0.244
O 0.562 0.265 0.886
O 0.449 0.979 0.402
O 0.517 0.564 0.773
O 0.912 0.189 0.027
O 0.056 0.355 0.891
O 0.850 0.418 0.645
O 0.271 0.248 0.386
O 0.708 0.477 0.026
O 0.941 0.498 0.430
O 0.246 0.870 0.594
Mg has 5 O at 1.92–2.21 Å; Sb has 6 O at 1.93–1.95 Å; P has 4 O at 1.48–1.56 Å.
Volume 13.66 Å³/atom. Energy +5.5 meV/atom.
By those neighbours, the Mg polyhedra share corners and edges with one another and form sheets; no two Sb share an anion; no two P share an anion. All the bonds between cations and anions together form a three-dimensional network.

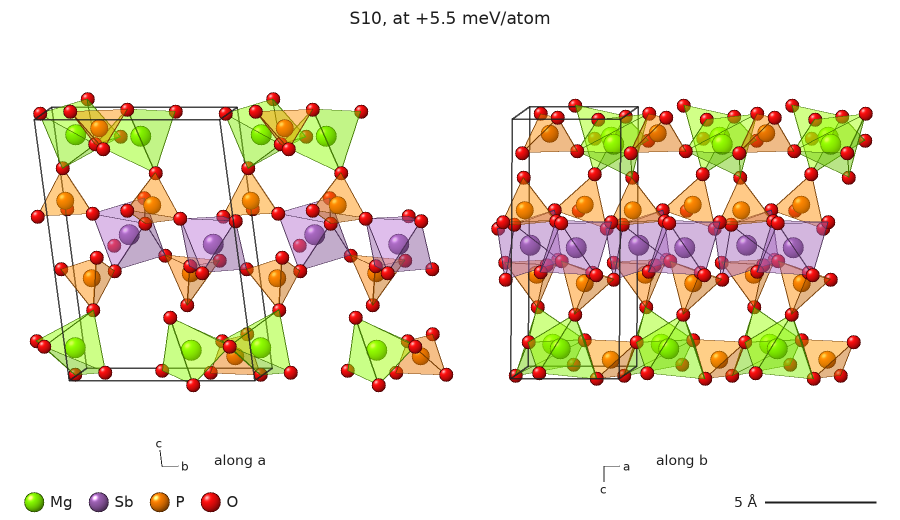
S10, at +5.5 meV/atom, seen along a (left) and along b (right), with its conventional cell outlined. Polyhedra are drawn round Mg, Sb and P.

S11, with 36 atoms in the cell that was calculated:
P1; a 4.880, b 8.361, c 12.792, α 102.5, β 98.7, γ 90.0
Mg 0.267 0.603 0.612
Mg 0.368 0.965 0.603
Mg 0.658 0.026 0.378
Mg 0.556 0.393 0.387
Sb 0.719 0.493 0.996
Sb 0.204 0.992 0.992
P 0.166 0.233 0.459
P 0.758 0.872 0.130
P 0.165 0.611 0.858
P 0.758 0.757 0.530
P 0.273 0.373 0.132
P 0.649 0.114 0.856
O 0.448 0.875 0.083
O 0.334 0.158 0.370
O 0.963 0.104 0.898
O 0.862 0.241 0.409
O 0.923 0.995 0.086
O 0.000 0.489 0.902
O 0.296 0.408 0.502
O 0.131 0.566 0.738
O 0.867 0.701 0.087
O 0.793 0.911 0.250
O 0.058 0.784 0.900
O 0.177 0.135 0.545
O 0.959 0.381 0.091
O 0.747 0.602 0.444
O 0.476 0.610 0.905
O 0.590 0.741 0.620
O 0.428 0.495 0.084
O 0.490 0.991 0.902
O 0.629 0.903 0.487
O 0.589 0.081 0.737
O 0.361 0.197 0.085
O 0.336 0.414 0.251
O 0.561 0.288 0.906
O 0.063 0.798 0.581
Mg has 4 or 5 O at 1.92–2.20 Å; Sb has 6 O at 1.93–1.95 Å; P has 4 O at 1.47–1.55 Å.
Volume 13.98 Å³/atom. Energy +5.6 meV/atom.
By those neighbours, the Mg polyhedra share corners and edges with one another and form chains; no two Sb share an anion; no two P share an anion. All the bonds between cations and anions together form a three-dimensional network.

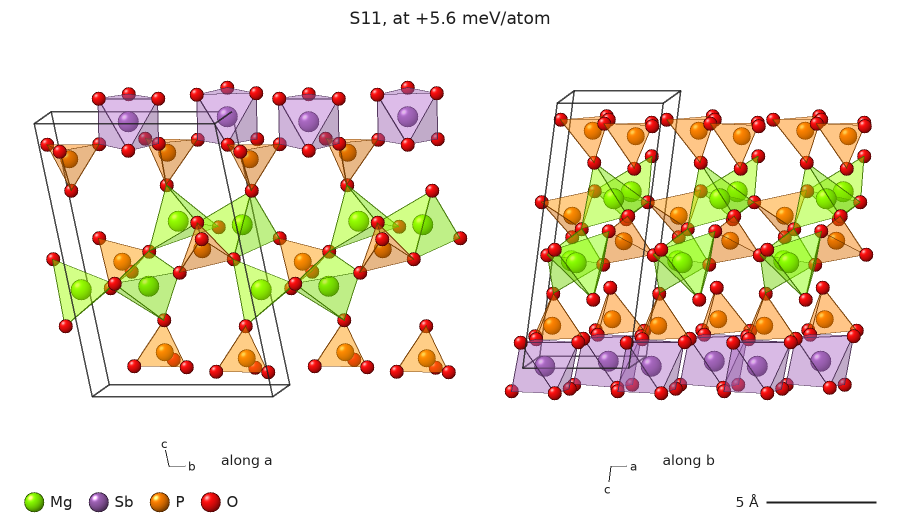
S11, at +5.6 meV/atom, seen along a (left) and along b (right), with its conventional cell outlined. Polyhedra are drawn round Mg, Sb and P.

S12, with 36 atoms in the cell that was calculated:
P1; a 5.061, b 8.321, c 11.704, α 86.8, β 89.5, γ 89.8
Mg 0.506 0.941 0.109
Mg 0.628 0.580 0.127
Mg 0.102 0.461 0.885
Mg 0.000 0.096 0.905
Sb 0.347 0.268 0.512
Sb 0.846 0.773 0.504
P 0.567 0.277 0.959
P 0.862 0.424 0.375
P 0.832 0.108 0.645
P 0.075 0.762 0.058
P 0.334 0.933 0.371
P 0.357 0.619 0.642
O 0.869 0.551 0.466
O 0.889 0.027 0.757
O 0.512 0.407 0.040
O 0.823 0.994 0.546
O 0.807 0.489 0.258
O 0.670 0.116 0.014
O 0.302 0.249 0.899
O 0.135 0.339 0.380
O 0.560 0.196 0.644
O 0.791 0.323 0.874
O 0.037 0.242 0.611
O 0.660 0.294 0.417
O 0.325 0.048 0.469
O 0.298 0.556 0.759
O 0.309 0.717 0.136
O 0.368 0.490 0.552
O 0.064 0.845 0.373
O 0.174 0.918 0.994
O 0.998 0.624 0.986
O 0.391 0.013 0.257
O 0.155 0.748 0.599
O 0.819 0.798 0.124
O 0.629 0.704 0.636
O 0.540 0.800 0.405
Mg has 4 or 5 O at 1.90–2.18 Å; Sb has 6 O at 1.93–1.96 Å; P has 4 O at 1.47–1.56 Å.
Volume 13.67 Å³/atom. Energy +5.8 meV/atom.
By those neighbours, the Mg polyhedra share corners and edges with one another and form chains; no two Sb share an anion; no two P share an anion. All the bonds between cations and anions together form a three-dimensional network.

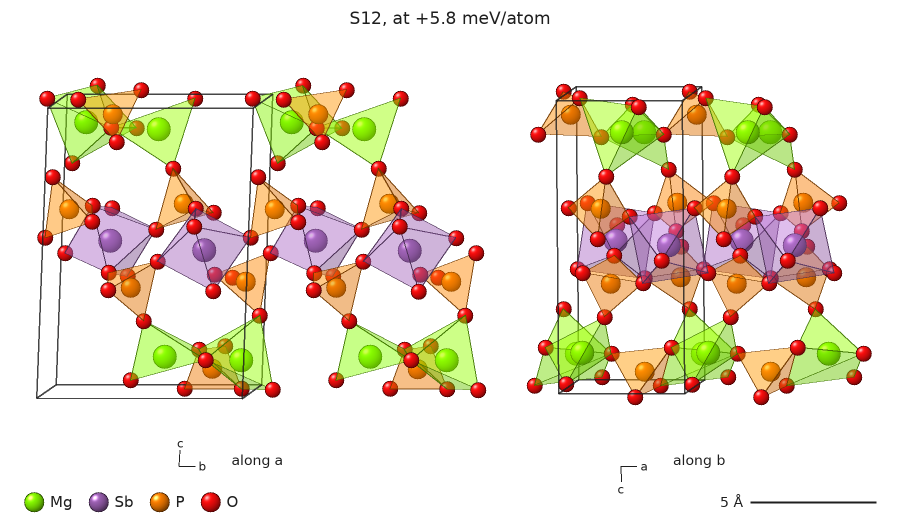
S12, at +5.8 meV/atom, seen along a (left) and along b (right), with its conventional cell outlined. Polyhedra are drawn round Mg, Sb and P.

S13, with 36 atoms in the cell that was calculated:
P1; a 5.054, b 8.314, c 11.866, α 87.0, β 88.2, γ 89.9
Mg 0.580 0.937 0.126
Mg 0.684 0.576 0.119
Mg 0.096 0.454 0.886
Mg 0.999 0.091 0.898
Sb 0.340 0.272 0.511
Sb 0.841 0.773 0.507
P 0.569 0.269 0.965
P 0.863 0.428 0.377
P 0.818 0.112 0.642
P 0.113 0.761 0.048
P 0.337 0.931 0.375
P 0.344 0.619 0.642
O 0.866 0.551 0.469
O 0.873 0.032 0.752
O 0.536 0.392 0.053
O 0.814 0.996 0.545
O 0.811 0.495 0.263
O 0.672 0.103 0.012
O 0.298 0.248 0.911
O 0.135 0.342 0.381
O 0.545 0.199 0.641
O 0.786 0.318 0.876
O 0.024 0.246 0.607
O 0.658 0.296 0.417
O 0.320 0.050 0.469
O 0.278 0.553 0.758
O 0.379 0.732 0.107
O 0.361 0.493 0.552
O 0.066 0.843 0.377
O 0.155 0.897 0.961
O 0.012 0.602 0.002
O 0.406 0.005 0.262
O 0.145 0.750 0.602
O 0.891 0.799 0.134
O 0.617 0.705 0.638
O 0.539 0.798 0.411
Mg has 4 or 5 O at 1.91–2.18 Å; Sb has 6 O at 1.93–1.96 Å; P has 4 O at 1.47–1.56 Å.
Volume 13.83 Å³/atom. Energy +6.7 meV/atom.
By those neighbours, the Mg polyhedra share corners and edges with one another and form chains; no two Sb share an anion; no two P share an anion. All the bonds between cations and anions together form a three-dimensional network.

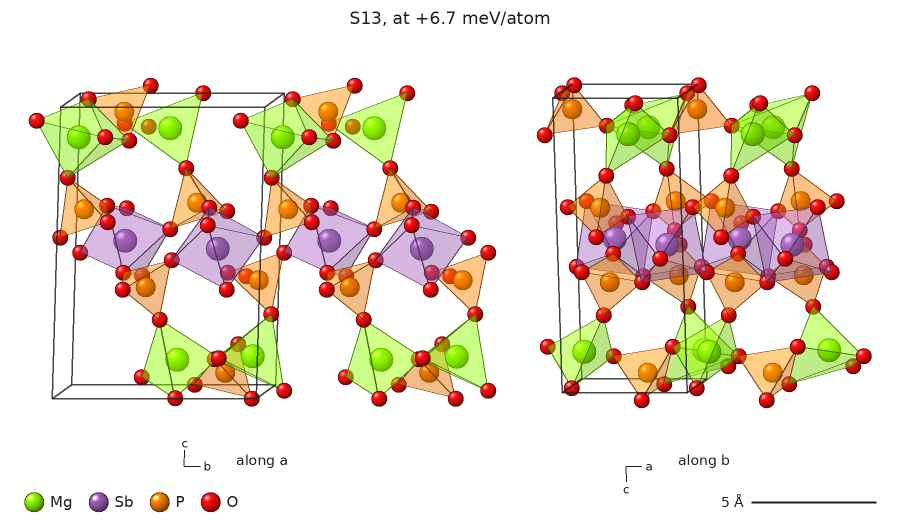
S13, at +6.7 meV/atom, seen along a (left) and along b (right), with its conventional cell outlined. Polyhedra are drawn round Mg, Sb and P.

S14, with 36 atoms in the cell that was calculated:
P21; a 8.329, b 5.059, c 11.869, α 90.0, β 92.8, γ 90.0
Mg 2a 0.423 0.631 0.869
Mg 2a 0.066 0.732 0.898
Sb 2a 0.751 0.368 0.500
P 2a 0.751 0.660 0.043
P 2a 0.905 0.880 0.636
P 2a 0.408 0.355 0.631
O 2a 0.528 0.343 0.536
O 2a 0.030 0.324 0.249
O 2a 0.387 0.197 0.043
O 2a 0.225 0.176 0.404
O 2a 0.716 0.440 0.128
O 2a 0.908 0.563 0.993
O 2a 0.819 0.153 0.630
O 2a 0.678 0.583 0.370
O 2a 0.779 0.928 0.102
O 2a 0.726 0.056 0.405
O 2a 0.030 0.890 0.544
O 2a 0.516 0.921 0.258
Mg has 4 or 5 O at 1.88–2.14 Å; Sb has 6 O at 1.93–1.96 Å; P has 4 O at 1.47–1.56 Å.
Volume 13.88 Å³/atom. Energy +7.4 meV/atom.
By those neighbours, the Mg polyhedra share corners and edges with one another and form chains; no two Sb share an anion; no two P share an anion. All the bonds between cations and anions together form a three-dimensional network.

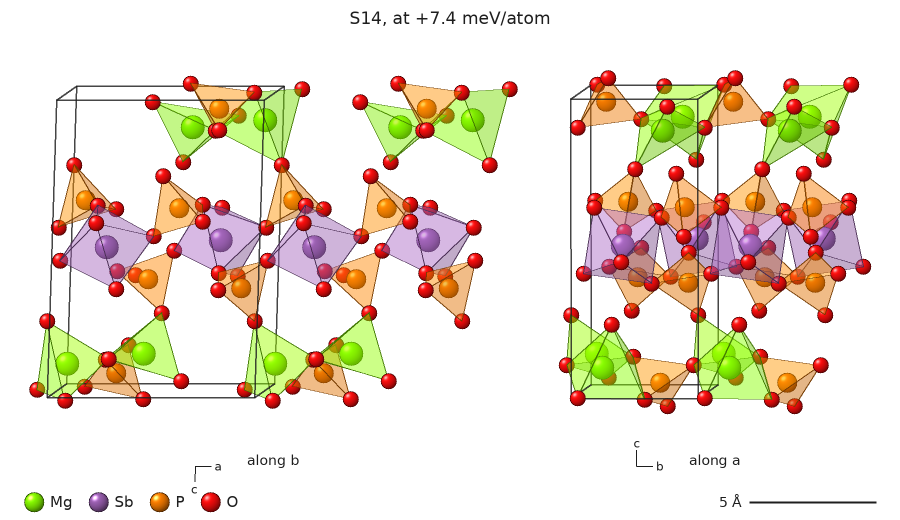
S14, at +7.4 meV/atom, seen along b (left) and along a (right), with its conventional cell outlined. Polyhedra are drawn round Mg, Sb and P.

S15, with 36 atoms in the cell that was calculated:
P1; a 4.904, b 8.496, c 12.196, α 97.6, β 91.2, γ 90.2
Mg 0.921 0.416 0.401
Mg 0.822 0.050 0.376
Mg 0.344 0.957 0.629
Mg 0.433 0.588 0.599
Sb 0.066 0.745 0.995
Sb 0.563 0.250 0.004
P 0.857 0.765 0.542
P 0.574 0.934 0.132
P 0.034 0.058 0.866
P 0.349 0.240 0.460
P 0.098 0.447 0.141
P 0.556 0.552 0.860
O 0.186 0.602 0.098
O 0.141 0.050 0.753
O 0.751 0.599 0.491
O 0.443 0.414 0.917
O 0.597 0.956 0.254
O 0.145 0.749 0.592
O 0.872 0.884 0.462
O 0.275 0.905 0.092
O 0.856 0.584 0.899
O 0.655 0.815 0.635
O 0.383 0.699 0.902
O 0.239 0.129 0.956
O 0.687 0.081 0.084
O 0.535 0.515 0.738
O 0.136 0.188 0.369
O 0.950 0.894 0.897
O 0.008 0.475 0.257
O 0.375 0.122 0.541
O 0.630 0.258 0.410
O 0.355 0.340 0.131
O 0.770 0.160 0.875
O 0.248 0.406 0.510
O 0.879 0.374 0.058
O 0.743 0.789 0.083
Mg has 4 or 5 O at 1.88–2.20 Å; Sb has 6 O at 1.93–1.96 Å; P has 4 O at 1.47–1.56 Å.
Volume 13.99 Å³/atom. Energy +7.5 meV/atom.
By those neighbours, the Mg polyhedra share corners and edges with one another and form chains; no two Sb share an anion; no two P share an anion. All the bonds between cations and anions together form a three-dimensional network.

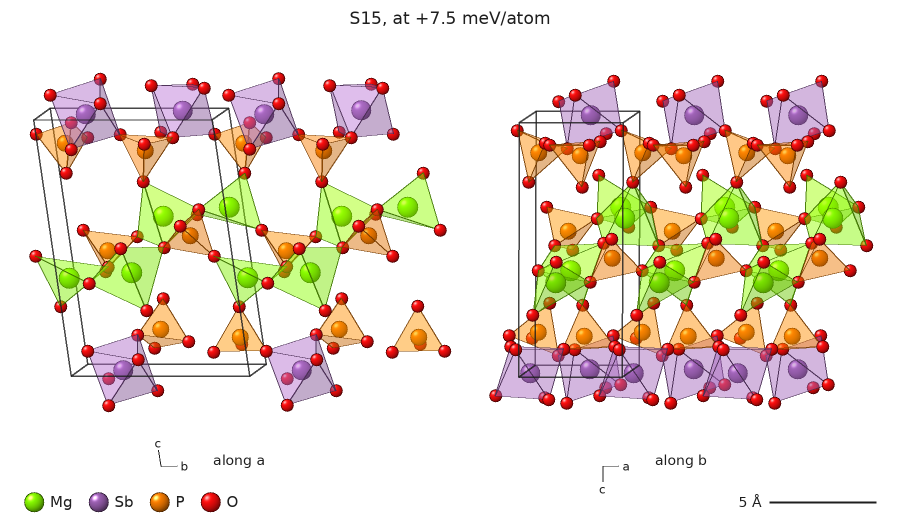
S15, at +7.5 meV/atom, seen along a (left) and along b (right), with its conventional cell outlined. Polyhedra are drawn round Mg, Sb and P.

S16, with 36 atoms in the cell that was calculated:
P-1; a 4.768, b 8.141, c 12.479, α 93.8, β 91.7, γ 90.4
Mg 2i 0.164 0.553 0.384
Mg 2i 0.879 0.118 0.414
Sb 2i 0.252 0.249 0.008
P 2i 0.328 0.272 0.513
P 2i 0.746 0.394 0.867
P 2i 0.236 0.908 0.856
O 2i 0.209 0.100 0.528
O 2i 0.742 0.368 0.749
O 2i 0.936 0.236 0.102
O 2i 0.237 0.403 0.596
O 2i 0.576 0.258 0.918
O 2i 0.195 0.313 0.403
O 2i 0.614 0.561 0.904
O 2i 0.651 0.272 0.510
O 2i 0.951 0.608 0.085
O 2i 0.221 0.908 0.738
O 2i 0.115 0.067 0.911
O 2i 0.457 0.108 0.102
Mg has 4 or 5 O at 1.89–2.20 Å; Sb has 6 O at 1.94–1.95 Å; P has 4 O at 1.47–1.55 Å.
Volume 13.42 Å³/atom. Energy +8.0 meV/atom.
By those neighbours, the Mg polyhedra share corners and edges with one another and form chains; no two Sb share an anion; no two P share an anion. All the bonds between cations and anions together form a three-dimensional network.

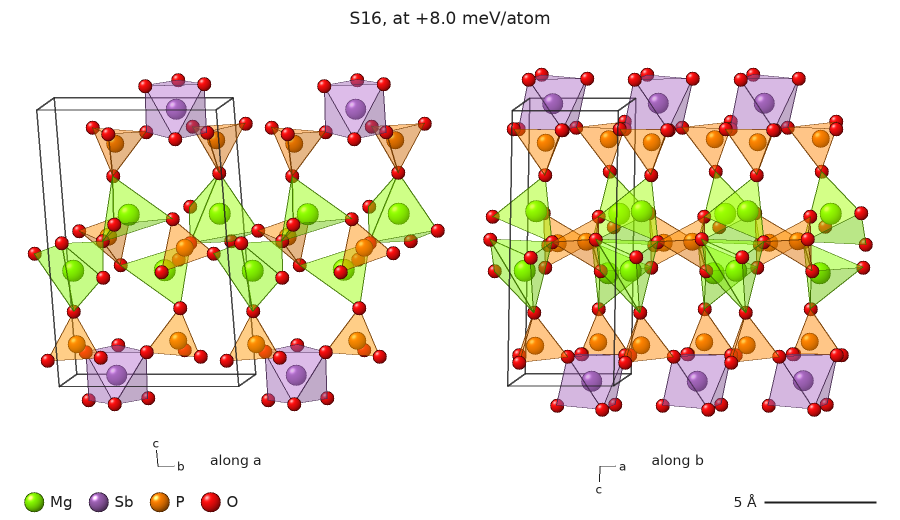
S16, at +8.0 meV/atom, seen along a (left) and along b (right), with its conventional cell outlined. Polyhedra are drawn round Mg, Sb and P.

S17, with 36 atoms in the cell that was calculated:
P1; a 4.890, b 8.493, c 12.279, α 96.6, β 93.3, γ 90.1
Mg 0.912 0.414 0.889
Mg 0.814 0.051 0.883
Mg 0.229 0.950 0.108
Mg 0.325 0.588 0.114
Sb 0.072 0.742 0.496
Sb 0.572 0.243 0.500
P 0.796 0.755 0.034
P 0.593 0.928 0.633
P 0.028 0.054 0.362
P 0.344 0.243 0.963
P 0.117 0.437 0.636
P 0.550 0.553 0.362
O 0.204 0.595 0.595
O 0.119 0.043 0.249
O 0.766 0.614 0.949
O 0.248 0.121 0.449
O 0.624 0.950 0.754
O 0.012 0.728 0.126
O 0.901 0.908 0.992
O 0.290 0.901 0.592
O 0.854 0.583 0.401
O 0.518 0.787 0.085
O 0.382 0.699 0.405
O 0.702 0.075 0.584
O 0.895 0.366 0.550
O 0.518 0.522 0.241
O 0.128 0.186 0.871
O 0.943 0.892 0.397
O 0.028 0.459 0.749
O 0.373 0.131 0.048
O 0.623 0.259 0.913
O 0.375 0.330 0.627
O 0.768 0.158 0.373
O 0.239 0.410 0.005
O 0.441 0.411 0.416
O 0.759 0.784 0.585
Mg has 4 or 5 O at 1.91–2.20 Å; Sb has 6 O at 1.92–1.96 Å; P has 4 O at 1.47–1.56 Å.
Volume 14.05 Å³/atom. Energy +8.2 meV/atom.
By those neighbours, the Mg polyhedra share corners and edges with one another and form chains; no two Sb share an anion; no two P share an anion. All the bonds between cations and anions together form a three-dimensional network.

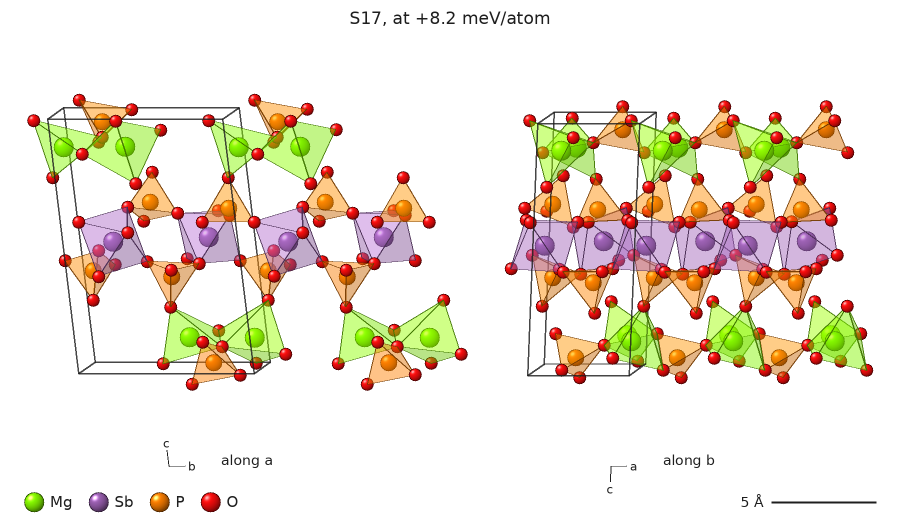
S17, at +8.2 meV/atom, seen along a (left) and along b (right), with its conventional cell outlined. Polyhedra are drawn round Mg, Sb and P.

S18, with 36 atoms in the cell that was calculated:
P1; a 4.895, b 8.485, c 12.276, α 83.4, β 89.1, γ 89.8
Mg 0.579 0.498 0.903
Mg 0.674 0.863 0.891
Mg 0.289 0.964 0.116
Mg 0.184 0.323 0.125
Sb 0.433 0.165 0.508
Sb 0.932 0.664 0.512
P 0.712 0.158 0.044
P 0.953 0.975 0.647
P 0.436 0.851 0.376
P 0.154 0.670 0.973
P 0.429 0.475 0.646
P 0.911 0.358 0.372
O 0.212 0.081 0.635
O 0.428 0.872 0.255
O 0.263 0.504 0.018
O 0.261 0.706 0.423
O 0.846 0.964 0.761
O 0.501 0.186 0.134
O 0.603 0.007 0.999
O 0.746 0.043 0.561
O 0.122 0.288 0.455
O 0.992 0.124 0.097
O 0.316 0.996 0.426
O 0.042 0.813 0.612
O 0.605 0.621 0.603
O 0.015 0.379 0.257
O 0.870 0.655 0.924
O 0.654 0.250 0.382
O 0.438 0.442 0.766
O 0.134 0.784 0.058
O 0.360 0.726 0.881
O 0.133 0.504 0.606
O 0.732 0.824 0.417
O 0.743 0.301 0.960
O 0.819 0.517 0.411
O 0.549 0.334 0.590
Mg has 4 or 5 O at 1.91–2.20 Å; Sb has 6 O at 1.93–1.95 Å; P has 4 O at 1.47–1.56 Å.
Volume 14.07 Å³/atom. Energy +8.7 meV/atom.
By those neighbours, the Mg polyhedra share corners and edges with one another and form chains; no two Sb share an anion; no two P share an anion. All the bonds between cations and anions together form a three-dimensional network.

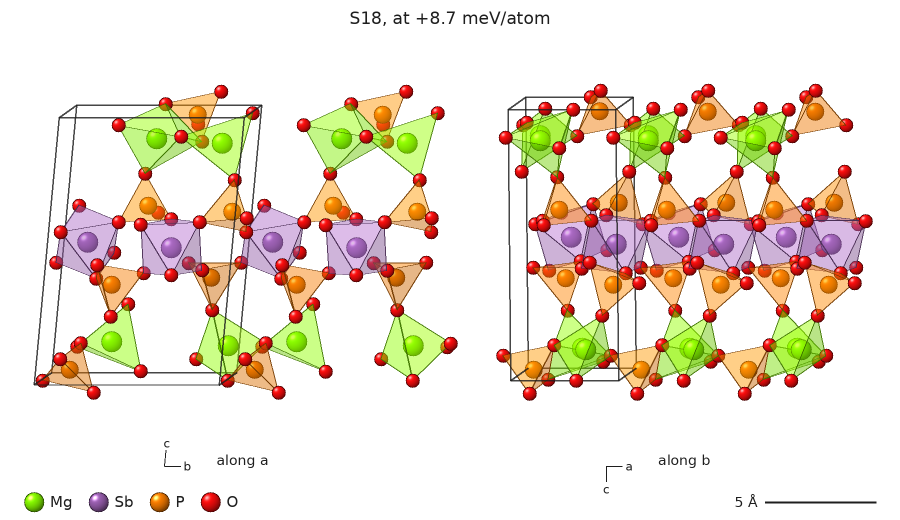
S18, at +8.7 meV/atom, seen along a (left) and along b (right), with its conventional cell outlined. Polyhedra are drawn round Mg, Sb and P.

S19, with 36 atoms in the cell that was calculated:
P1; a 4.901, b 8.520, c 12.231, α 95.6, β 91.2, γ 90.1
Mg 0.321 0.505 0.115
Mg 0.227 0.860 0.088
Mg 0.715 0.973 0.892
Mg 0.811 0.326 0.860
Sb 0.593 0.164 0.487
Sb 0.090 0.668 0.490
P 0.293 0.165 0.952
P 0.060 0.976 0.348
P 0.599 0.851 0.626
P 0.799 0.667 0.025
P 0.582 0.482 0.356
P 0.123 0.352 0.622
O 0.801 0.081 0.360
O 0.619 0.872 0.747
O 0.784 0.524 0.943
O 0.771 0.708 0.580
O 0.151 0.962 0.234
O 0.496 0.188 0.862
O 0.399 0.015 0.001
O 0.277 0.043 0.432
O 0.916 0.282 0.534
O 0.007 0.133 0.902
O 0.712 0.996 0.574
O 0.973 0.816 0.388
O 0.410 0.626 0.401
O 0.016 0.364 0.734
O 0.008 0.646 0.118
O 0.385 0.249 0.614
O 0.556 0.458 0.235
O 0.899 0.818 0.978
O 0.514 0.696 0.073
O 0.881 0.511 0.394
O 0.300 0.823 0.585
O 0.277 0.308 0.034
O 0.209 0.514 0.588
O 0.470 0.337 0.408
Mg has 4 or 5 O at 1.88–2.18 Å; Sb has 6 O at 1.92–1.96 Å; P has 4 O at 1.47–1.56 Å.
Volume 14.11 Å³/atom. Energy +8.8 meV/atom.
By those neighbours, the Mg polyhedra share corners and edges with one another and form chains; no two Sb share an anion; no two P share an anion. All the bonds between cations and anions together form a three-dimensional network.

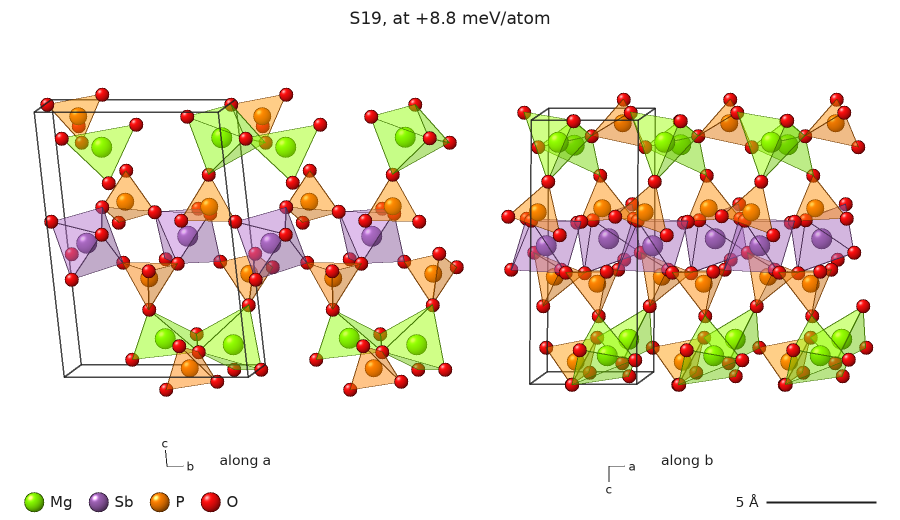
S19, at +8.8 meV/atom, seen along a (left) and along b (right), with its conventional cell outlined. Polyhedra are drawn round Mg, Sb and P.

S20, with 36 atoms in the cell that was calculated:
P21; a 8.545, b 4.950, c 12.131, α 90.0, β 101.9, γ 90.0
Mg 2a 0.401 0.582 0.900
Mg 2a 0.033 0.664 0.871
Sb 2a 0.748 0.456 0.497
P 2a 0.766 0.654 0.041
P 2a 0.960 0.958 0.632
P 2a 0.469 0.450 0.639
O 2a 0.644 0.488 0.625
O 2a 0.066 0.377 0.257
O 2a 0.594 0.755 0.992
O 2a 0.136 0.286 0.465
O 2a 0.758 0.366 0.087
O 2a 0.873 0.651 0.957
O 2a 0.914 0.255 0.602
O 2a 0.580 0.654 0.394
O 2a 0.826 0.856 0.136
O 2a 0.634 0.128 0.452
O 2a 0.139 0.920 0.626
O 2a 0.544 0.015 0.245
Mg has 4 or 5 O at 1.88–2.20 Å; Sb has 6 O at 1.91–1.97 Å; P has 4 O at 1.47–1.55 Å.
Volume 13.95 Å³/atom. Energy +9.0 meV/atom.
By those neighbours, the Mg polyhedra share corners and edges with one another and form chains; no two Sb share an anion; no two P share an anion. All the bonds between cations and anions together form a three-dimensional network.

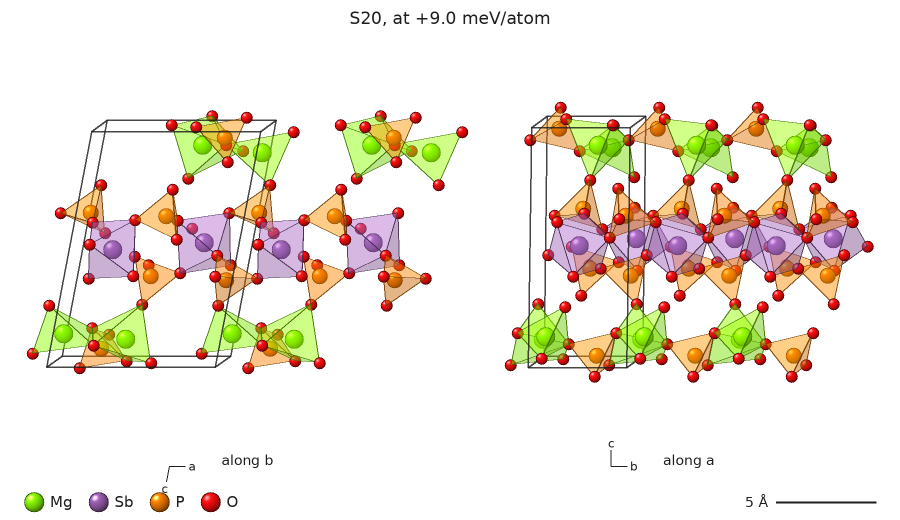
S20, at +9.0 meV/atom, seen along b (left) and along a (right), with its conventional cell outlined. Polyhedra are drawn round Mg, Sb and P.

S21, with 36 atoms in the cell that was calculated:
P-1; a 4.762, b 8.186, c 12.544, α 93.1, β 100.4, γ 90.3
Mg 2i 0.575 0.870 0.910
Mg 2i 0.270 0.442 0.899
Sb 1b 0.000 0.000 0.500
Sb 1h 0.500 0.500 0.500
P 2i 0.820 0.265 0.993
P 2i 0.434 0.153 0.359
P 2i 0.935 0.655 0.362
O 2i 0.089 0.817 0.409
O 2i 0.624 0.860 0.761
O 2i 0.330 0.899 0.040
O 2i 0.241 0.693 0.891
O 2i 0.630 0.014 0.406
O 2i 0.308 0.591 0.072
O 2i 0.845 0.857 0.595
O 2i 0.582 0.318 0.404
O 2i 0.121 0.352 0.758
O 2i 0.140 0.260 0.990
O 2i 0.128 0.514 0.407
O 2i 0.345 0.355 0.592
Mg has 4 or 5 O at 1.90–2.18 Å; Sb has 6 O at 1.93–1.95 Å; P has 4 O at 1.47–1.55 Å.
Volume 13.34 Å³/atom. Energy +9.1 meV/atom.

S22, with 36 atoms in the cell that was calculated:
P-1; a 4.763, b 8.187, c 12.770, α 105.4, β 90.4, γ 90.3
Mg 2i 0.620 0.915 0.590
Mg 2i 0.680 0.507 0.400
Sb 2i 0.250 0.249 0.000
P 2i 0.754 0.474 0.138
P 2i 0.747 0.026 0.859
P 2i 0.823 0.268 0.506
O 2i 0.574 0.189 0.907
O 2i 0.925 0.311 0.093
O 2i 0.145 0.264 0.510
O 2i 0.451 0.440 0.093
O 2i 0.049 0.059 0.906
O 2i 0.689 0.122 0.541
O 2i 0.704 0.252 0.391
O 2i 0.745 0.980 0.739
O 2i 0.728 0.445 0.571
O 2i 0.757 0.527 0.258
O 2i 0.883 0.614 0.092
O 2i 0.619 0.885 0.905
Mg has 4 or 5 O at 1.90–2.18 Å; Sb has 6 O at 1.94 Å; P has 4 O at 1.47–1.55 Å.
Volume 13.33 Å³/atom. Energy +9.1 meV/atom.

S23, with 36 atoms in the cell that was calculated:
P1; a 4.910, b 8.507, c 12.325, α 103.7, β 99.9, γ 90.3
Mg 0.442 0.403 0.405
Mg 0.570 0.043 0.408
Mg 0.164 0.975 0.612
Mg 0.023 0.612 0.608
Sb 0.553 0.504 0.006
Sb 0.047 0.005 0.007
P 0.570 0.775 0.558
P 0.488 0.125 0.867
P 0.088 0.386 0.148
P 0.030 0.242 0.460
P 0.020 0.625 0.863
P 0.606 0.884 0.146
O 0.216 0.118 0.914
O 0.849 0.845 0.628
O 0.881 0.894 0.101
O 0.354 0.754 0.629
O 0.687 0.002 0.908
O 0.829 0.489 0.135
O 0.643 0.609 0.489
O 0.233 0.436 0.267
O 0.636 0.293 0.922
O 0.422 0.097 0.742
O 0.980 0.207 0.111
O 0.437 0.895 0.491
O 0.122 0.805 0.904
O 0.161 0.409 0.527
O 0.267 0.408 0.062
O 0.752 0.261 0.388
O 0.831 0.599 0.944
O 0.409 0.007 0.103
O 0.957 0.122 0.529
O 0.658 0.912 0.270
O 0.278 0.522 0.877
O 0.892 0.579 0.741
O 0.465 0.714 0.089
O 0.245 0.173 0.389
Mg has 5 O at 1.91–2.20 Å; Sb has 6 O at 1.93–1.96 Å; P has 4 O at 1.47–1.55 Å.
Volume 13.67 Å³/atom. Energy +9.3 meV/atom.

S24, with 36 atoms in the cell that was calculated:
P1; a 4.865, b 8.357, c 12.840, α 95.9, β 100.1, γ 91.9
Mg 0.238 0.909 0.373
Mg 0.113 0.547 0.380
Mg 0.849 0.448 0.607
Mg 0.718 0.084 0.600
Sb 0.244 0.255 0.993
Sb 0.726 0.755 0.987
P 0.814 0.446 0.126
P 0.676 0.070 0.856
P 0.278 0.250 0.520
P 0.296 0.940 0.124
P 0.156 0.564 0.854
P 0.749 0.740 0.460
O 0.520 0.213 0.901
O 0.961 0.300 0.081
O 0.008 0.239 0.566
O 0.494 0.415 0.086
O 0.992 0.093 0.904
O 0.361 0.078 0.487
O 0.475 0.596 0.892
O 0.247 0.350 0.429
O 0.633 0.054 0.740
O 0.980 0.916 0.077
O 0.804 0.870 0.552
O 0.887 0.470 0.243
O 0.008 0.710 0.898
O 0.451 0.797 0.079
O 0.903 0.777 0.370
O 0.896 0.597 0.075
O 0.568 0.916 0.898
O 0.862 0.579 0.492
O 0.402 0.095 0.083
O 0.518 0.317 0.610
O 0.082 0.540 0.736
O 0.075 0.412 0.903
O 0.434 0.714 0.414
O 0.339 0.955 0.241
Mg has 4 or 5 O at 1.91–2.22 Å; Sb has 6 O at 1.93–1.95 Å; P has 4 O at 1.47–1.55 Å.
Volume 14.18 Å³/atom. Energy +9.5 meV/atom.

S25, with 36 atoms in the cell that was calculated:
P1; a 5.069, b 8.322, c 12.294, α 107.2, β 101.3, γ 90.0
Mg 0.438 0.390 0.401
Mg 0.566 0.031 0.404
Mg 0.170 0.984 0.614
Mg 0.034 0.625 0.615
Sb 0.552 0.505 0.006
Sb 0.043 0.005 0.006
P 0.576 0.780 0.561
P 0.467 0.098 0.870
P 0.105 0.423 0.145
P 0.027 0.235 0.456
P 0.998 0.588 0.866
P 0.620 0.913 0.142
O 0.210 0.004 0.877
O 0.856 0.856 0.631
O 0.884 0.004 0.137
O 0.366 0.767 0.634
O 0.702 0.988 0.898
O 0.833 0.509 0.140
O 0.639 0.603 0.492
O 0.214 0.419 0.264
O 0.514 0.263 0.970
O 0.428 0.120 0.752
O 0.052 0.249 0.051
O 0.443 0.895 0.492
O 0.805 0.479 0.902
O 0.154 0.413 0.525
O 0.291 0.531 0.105
O 0.749 0.245 0.382
O 0.270 0.502 0.873
O 0.393 0.025 0.110
O 0.961 0.119 0.525
O 0.631 0.889 0.257
O 0.042 0.761 0.961
O 0.904 0.593 0.746
O 0.584 0.747 0.041
O 0.241 0.161 0.386
Mg has 5 O at 1.91–2.27 Å; Sb has 6 O at 1.93–1.95 Å; P has 4 O at 1.47–1.55 Å.
Volume 13.47 Å³/atom. Energy +9.5 meV/atom.

S26, with 36 atoms in the cell that was calculated:
P1; a 7.981, b 8.187, c 8.440, α 116.3, β 92.7, γ 111.3
Mg 0.591 0.128 0.599
Mg 0.976 0.258 0.649
Mg 0.402 0.554 0.726
Mg 0.529 0.314 0.065
Sb 0.997 0.006 0.002
Sb 0.007 0.670 0.336
P 0.220 0.119 0.386
P 0.792 0.226 0.287
P 0.204 0.445 0.041
P 0.786 0.550 0.933
P 0.292 0.903 0.745
P 0.715 0.790 0.599
O 0.213 0.114 0.197
O 0.152 0.985 0.829
O 0.165 0.628 0.168
O 0.470 0.094 0.801
O 0.599 0.531 0.867
O 0.841 0.692 0.497
O 0.816 0.369 0.805
O 0.781 0.227 0.465
O 0.205 0.435 0.858
O 0.185 0.295 0.520
O 0.029 0.253 0.005
O 0.400 0.127 0.452
O 0.521 0.633 0.544
O 0.954 0.743 0.973
O 0.048 0.928 0.358
O 0.787 0.548 0.122
O 0.226 0.804 0.535
O 0.966 0.421 0.328
O 0.311 0.763 0.802
O 0.376 0.454 0.128
O 0.622 0.210 0.189
O 0.747 0.974 0.578
O 0.840 0.047 0.170
O 0.780 0.865 0.805
Mg has 4 or 5 O at 1.89–2.16 Å; Sb has 6 O at 1.91–2.03 Å; P has 4 O at 1.48–1.61 Å.
Volume 12.39 Å³/atom. Energy +9.6 meV/atom.

S27, with 36 atoms in the cell that was calculated:
P1; a 8.118, b 8.127, c 8.661, α 95.5, β 116.9, γ 110.5
Mg 0.755 0.067 0.416
Mg 0.973 0.019 0.904
Mg 0.953 0.482 0.490
Mg 0.208 0.883 0.617
Sb 0.319 0.485 0.170
Sb 0.656 0.487 0.834
P 0.517 0.278 0.435
P 0.776 0.704 0.230
P 0.858 0.269 0.107
P 0.113 0.698 0.898
P 0.195 0.276 0.760
P 0.569 0.791 0.592
O 0.486 0.291 0.602
O 0.324 0.286 0.277
O 0.796 0.684 0.060
O 0.960 0.693 0.384
O 0.513 0.096 0.380
O 0.771 0.882 0.280
O 0.706 0.445 0.485
O 0.574 0.532 0.176
O 0.836 0.268 0.271
O 0.680 0.305 0.963
O 0.132 0.690 0.731
O 0.292 0.667 0.044
O 0.852 0.097 0.022
O 0.120 0.876 0.970
O 0.066 0.442 0.168
O 0.914 0.526 0.851
O 0.172 0.285 0.933
O 0.014 0.292 0.611
O 0.472 0.676 0.397
O 0.655 0.687 0.726
O 0.194 0.095 0.712
O 0.764 0.958 0.637
O 0.392 0.447 0.811
O 0.416 0.834 0.615
Mg has 4 or 5 O at 1.88–2.25 Å; Sb has 6 O at 1.91–2.02 Å; P has 4 O at 1.48–1.59 Å.
Volume 12.63 Å³/atom. Energy +9.6 meV/atom.

S28, with 36 atoms in the cell that was calculated:
P21; a 8.560, b 4.955, c 12.167, α 90.0, β 99.7, γ 90.0
Mg 2a 0.604 0.703 0.133
Mg 2a 0.947 0.791 0.095
Sb 2a 0.249 0.411 0.496
P 2a 0.248 0.719 0.966
P 2a 0.039 0.917 0.363
P 2a 0.548 0.410 0.370
O 2a 0.369 0.445 0.374
O 2a 0.943 0.351 0.753
O 2a 0.395 0.725 0.053
O 2a 0.862 0.240 0.548
O 2a 0.261 0.516 0.873
O 2a 0.098 0.620 0.011
O 2a 0.086 0.212 0.395
O 2a 0.407 0.613 0.600
O 2a 0.217 0.005 0.918
O 2a 0.363 0.082 0.535
O 2a 0.864 0.877 0.378
O 2a 0.419 0.987 0.741
Mg has 4 or 5 O at 1.89–2.19 Å; Sb has 6 O at 1.91–1.97 Å; P has 4 O at 1.47–1.55 Å.
Volume 14.13 Å³/atom. Energy +9.8 meV/atom.

S29, with 36 atoms in the cell that was calculated:
P1; a 4.866, b 8.353, c 12.814, α 77.5, β 90.0, γ 88.0
Mg 0.577 0.305 0.608
Mg 0.704 0.942 0.601
Mg 0.074 0.882 0.374
Mg 0.201 0.515 0.379
Sb 0.385 0.917 0.991
Sb 0.886 0.418 0.991
P 0.603 0.671 0.458
P 0.379 0.537 0.127
P 0.886 0.796 0.856
P 0.104 0.150 0.523
P 0.884 0.040 0.126
P 0.392 0.297 0.855
O 0.678 0.531 0.085
O 0.404 0.750 0.367
O 0.093 0.305 0.896
O 0.896 0.667 0.412
O 0.211 0.416 0.079
O 0.065 0.918 0.898
O 0.508 0.493 0.493
O 0.407 0.336 0.737
O 0.263 0.714 0.081
O 0.366 0.497 0.244
O 0.007 0.621 0.900
O 0.589 0.758 0.548
O 0.177 0.037 0.079
O 0.087 0.296 0.432
O 0.594 0.798 0.904
O 0.398 0.116 0.569
O 0.705 0.917 0.085
O 0.562 0.419 0.902
O 0.008 0.994 0.489
O 0.867 0.835 0.738
O 0.765 0.215 0.082
O 0.902 0.001 0.244
O 0.507 0.120 0.901
O 0.908 0.169 0.614
Mg has 4 or 5 O at 1.91–2.20 Å; Sb has 6 O at 1.92–1.96 Å; P has 4 O at 1.47–1.55 Å.
Volume 14.12 Å³/atom. Energy +9.8 meV/atom.

The lowest state's formation energy from the elements is -2.502 eV per atom. It lies at +41.7 meV/atom against the lowest mixture of the competing phases that were tried. At 0 K in this potential, Mg2SbP3O12 is unstable against decomposition into Mg2P2O7 and SbPO5. In this potential, at 100, 200, 300, 450, 600, 750 and 900 K Mg2SbP3O12 is unstable, and would split into Mg2P2O7 and SbPO5.
